# The orderings of Ca3Sc2Cr2S3F18 on framework F1

The nominal charges in Ca3Sc2Cr2S3F18 are Ca +2, Sc +3, Cr +6, S -2 and F -1. This lists ways in which its elements can be arranged on one framework, each relaxed, atoms and cell together. These energies come from a learned interatomic potential, not from DFT, and are for static structures at zero pressure.

Framework F1 was taken from state S1. In its cell of 56 atoms, Ca, Sc and Cr share sites, which gives 210210 arrangements. With the shared sites taken as alike it has space group P1, and 1 symmetry operations map the cell on itself. 1739 distinct ones were relaxed. A lattice cluster expansion proposed most of them, by importance sampling, but every energy is the potential's own. In 390 the atoms left the framework as they relaxed.

The mean cell, in Å and degrees: a 6.526, b 11.333, c 11.930, α 72.9, β 84.2, γ 85.4
Its other atoms, in fractional coordinates:
S 0.132 0.716 0.572
S 0.615 0.608 0.816
S 0.847 0.798 0.596
S 0.324 0.693 0.817
S 0.310 0.799 0.649
S 0.793 0.758 0.769
F 0.351 0.227 0.150
F 0.688 0.091 0.188
F 0.004 0.492 0.929
F 0.540 0.976 0.445
F 0.541 0.232 0.352
F 0.684 0.848 0.156
F 0.790 0.404 0.350
F 0.198 0.365 0.379
F 0.104 0.860 0.115
F 0.886 0.706 0.016
F 0.934 0.334 0.570
F 0.968 0.577 0.461
F 0.011 0.185 0.279
F 0.313 0.921 0.278
F 0.556 0.490 0.526
F 0.158 0.470 0.139
F 0.226 0.438 0.686
F 0.625 0.740 0.378
F 0.350 0.594 0.352
F 0.810 0.344 0.812
F 0.929 0.905 0.305
F 0.418 0.344 0.892
F 0.588 0.536 0.202
F 0.189 0.188 0.818
F 0.105 0.928 0.891
F 0.595 0.159 0.821
F 0.158 0.120 0.499
F 0.658 0.373 0.085
F 0.620 0.910 0.929
F 0.748 0.142 0.542
F 0.857 0.058 0.012
F 0.421 0.020 0.699
F 0.364 0.075 0.027
F 0.001 0.244 0.028
F 0.920 0.638 0.251
F 0.413 0.280 0.585
The shared sites:
1 0.366 0.025 0.867
2 0.871 0.882 0.012
3 0.457 0.111 0.523
4 0.881 0.523 0.079
5 0.109 0.351 0.860
6 0.619 0.925 0.297
7 0.118 0.103 0.157
8 0.621 0.209 0.014
9 0.610 0.320 0.691
10 0.131 0.758 0.285
11 0.942 0.241 0.421
12 0.414 0.377 0.225
13 0.696 0.575 0.369
14 0.202 0.443 0.518

Each line gives the elements on the shared sites in that order, the space group before relaxing if it isn't P1, the number of arrangements that symmetry makes the same as this one, the relaxed volume in Å³/atom, and the energy in meV per atom above the lowest state of Ca3Sc2Cr2S3F18 that the search found. These are the 100 lowest of the 1739, in no order.

Sc Cr Cr Sc Sc Cr Ca Ca Ca Ca Cr Ca Sc Ca, ×1, 14.43, +12.0
Cr Sc Cr Ca Sc Cr Ca Ca Ca Ca Cr Sc Sc Ca, ×1, 14.54, +8.0
Sc Cr Cr Ca Cr Sc Ca Ca Ca Ca Sc Cr Sc Ca, ×1, 14.57, +7.9
Cr Cr Sc Ca Cr Sc Ca Ca Ca Ca Sc Cr Sc Ca, ×1, 14.60, +14.6
Sc Sc Sc Sc Cr Cr Ca Ca Ca Ca Cr Ca Cr Ca, ×1, 14.57, +12.8
Sc Cr Sc Cr Cr Cr Ca Ca Ca Ca Sc Sc Ca Ca, ×1, 14.55, +13.2
Cr Sc Cr Ca Sc Cr Ca Ca Ca Ca Sc Cr Sc Ca, ×1, 14.53, +13.9
Sc Cr Cr Ca Cr Sc Ca Ca Ca Ca Cr Sc Sc Ca, ×1, 14.57, 0.0
Sc Cr Cr Sc Sc Sc Ca Ca Ca Ca Cr Ca Cr Ca, ×1, 14.40, +13.2
Cr Sc Cr Ca Sc Sc Ca Ca Ca Ca Cr Sc Cr Ca, ×1, 14.61, +14.6
Cr Sc Cr Sc Cr Sc Ca Ca Ca Ca Cr Ca Sc Ca, ×1, 14.37, +9.1
Cr Cr Sc Ca Cr Sc Ca Ca Ca Ca Cr Sc Sc Ca, ×1, 14.61, +5.8
Cr Cr Sc Ca Cr Sc Ca Ca Ca Ca Sc Sc Cr Ca, ×1, 14.56, +13.9
Ca Cr Cr Ca Cr Sc Ca Sc Ca Ca Cr Sc Sc Ca, ×1, 14.53, +12.6
Cr Sc Cr Sc Cr Sc Ca Ca Ca Ca Sc Ca Cr Ca, ×1, 14.27, +11.2
Sc Cr Cr Ca Cr Sc Ca Ca Ca Ca Sc Sc Cr Ca, ×1, 14.55, +8.4
Sc Sc Cr Ca Cr Cr Ca Sc Ca Ca Cr Ca Sc Ca, ×1, 14.54, +13.8
Cr Cr Sc Ca Cr Cr Ca Ca Ca Ca Sc Sc Sc Ca, ×1, 14.51, +8.4
Sc Cr Sc Ca Cr Cr Ca Ca Ca Ca Cr Sc Ca Sc, ×1, 14.59, +10.1
Cr Sc Cr Sc Cr Cr Ca Ca Ca Ca Sc Ca Sc Ca, ×1, 14.25, +9.8
Sc Sc Cr Sc Cr Cr Ca Ca Ca Ca Cr Ca Ca Sc, ×1, 14.44, +14.0
Sc Cr Cr Ca Cr Cr Ca Ca Ca Ca Sc Sc Sc Ca, ×1, 14.52, +3.7
Sc Cr Cr Sc Sc Cr Ca Ca Ca Ca Sc Ca Cr Ca, ×1, 14.29, +14.2
Sc Sc Cr Sc Cr Sc Ca Ca Ca Ca Cr Ca Cr Ca, ×1, 14.49, +9.2
Cr Sc Sc Sc Cr Cr Ca Ca Ca Ca Cr Sc Ca Ca, ×1, 14.33, +15.3
Sc Cr Sc Ca Cr Cr Ca Ca Ca Ca Sc Cr Sc Ca, ×1, 14.56, +7.5
Sc Cr Sc Ca Cr Sc Ca Ca Ca Ca Cr Sc Cr Ca, ×1, 14.61, +6.6
Sc Sc Cr Sc Cr Cr Ca Ca Ca Ca Cr Sc Ca Ca, ×1, 14.31, +13.6
Cr Sc Sc Sc Cr Sc Ca Ca Ca Ca Cr Ca Cr Ca, ×1, 14.51, +12.9
Sc Sc Cr Sc Cr Cr Ca Ca Ca Ca Cr Ca Sc Ca, ×1, 14.48, +8.7
Sc Cr Cr Ca Cr Cr Ca Ca Ca Ca Sc Sc Ca Sc, ×1, 14.53, +14.5
Sc Cr Sc Ca Cr Cr Ca Ca Ca Ca Cr Sc Sc Ca, ×1, 14.58, +0.2
Sc Cr Sc Sc Sc Cr Ca Ca Ca Ca Cr Ca Cr Ca, ×1, 14.45, +14.3
Cr Sc Sc Ca Sc Cr Ca Ca Ca Ca Cr Sc Cr Ca, ×1, 14.65, +13.2
Cr Sc Sc Sc Cr Cr Ca Ca Ca Ca Cr Ca Sc Ca, ×1, 14.46, +11.1
Sc Cr Sc Ca Cr Sc Ca Ca Ca Ca Sc Cr Cr Ca, ×1, 14.63, +14.3
Cr Sc Sc Sc Cr Cr Ca Ca Ca Ca Sc Ca Cr Ca, ×1, 14.28, +10.7
Sc Cr Sc Ca Cr Cr Ca Ca Ca Ca Sc Sc Cr Ca, ×1, 14.57, +8.7
Sc Cr Sc Ca Cr Sc Ca Ca Ca Ca Cr Cr Sc Ca, ×1, 14.62, +5.2
Sc Sc Sc Ca Cr Cr Ca Sc Ca Ca Cr Ca Cr Ca, ×1, 14.68, +14.6, left the framework
Sc Sc Cr Sc Cr Cr Ca Ca Ca Ca Sc Ca Cr Ca, ×1, 14.29, +10.6
Cr Sc Sc Cr Sc Cr Ca Ca Ca Ca Ca Sc Ca Cr, ×1, 14.45, +12.5, left the framework
Cr Sc Sc Ca Sc Cr Ca Ca Ca Ca Cr Cr Sc Ca, ×1, 14.59, +9.7
Cr Cr Cr Ca Cr Sc Ca Ca Ca Ca Sc Sc Sc Ca, ×1, 14.54, +8.8
Sc Cr Cr Ca Cr Sc Ca Ca Ca Ca Cr Sc Ca Sc, ×1, 14.61, +10.7
Sc Sc Cr Ca Sc Cr Ca Ca Ca Ca Cr Cr Sc Ca, ×1, 14.54, +8.3
Sc Sc Sc Cr Cr Cr Ca Ca Ca Ca Sc Ca Cr Ca, ×1, 14.46, +14.7
Sc Cr Sc Sc Cr Cr Ca Ca Ca Ca Cr Sc Ca Ca, ×1, 14.32, +14.5
Sc Sc Cr Ca Cr Sc Ca Ca Ca Ca Cr Sc Cr Ca, ×1, 14.64, +6.9
Cr Cr Cr Ca Sc Sc Ca Ca Ca Ca Cr Sc Sc Ca, ×1, 14.57, +10.5
Sc Sc Cr Ca Cr Cr Ca Ca Ca Ca Sc Cr Sc Ca, ×1, 14.52, +6.1
Sc Cr Cr Ca Cr Sc Ca Sc Ca Ca Sc Ca Cr Ca, ×1, 14.43, +15.2, left the framework
Sc Sc Sc Ca Cr Cr Ca Ca Ca Ca Cr Cr Ca Sc, ×1, 14.54, +12.4
Cr Sc Sc Ca Cr Cr Ca Ca Ca Ca Sc Cr Sc Ca, ×1, 14.54, +8.7
Sc Sc Cr Ca Cr Sc Ca Ca Ca Ca Sc Cr Cr Ca, ×1, 14.61, +12.6
Sc Sc Cr Sc Sc Cr Ca Ca Ca Ca Cr Ca Cr Ca, ×1, 14.50, +15.0
Sc Sc Cr Ca Cr Cr Ca Ca Ca Ca Cr Sc Sc Ca, ×1, 14.54, +0.4
Sc Cr Sc Sc Cr Cr Ca Ca Ca Ca Cr Ca Sc Ca, ×1, 14.44, +9.5
Cr Sc Sc Ca Cr Cr Ca Ca Ca Ca Cr Sc Sc Ca, ×1, 14.58, +2.2
Cr Sc Sc Ca Cr Cr Ca Ca Ca Ca Sc Sc Cr Ca, ×1, 14.60, +10.8
Sc Cr Sc Sc Cr Cr Ca Ca Ca Ca Sc Ca Cr Ca, ×1, 14.26, +9.4
Cr Sc Sc Ca Cr Sc Ca Ca Ca Ca Cr Cr Sc Ca, ×1, 14.62, +7.2
Sc Sc Cr Ca Cr Sc Ca Ca Ca Ca Cr Cr Sc Ca, ×1, 14.56, +3.7
Ca Sc Cr Ca Cr Cr Ca Sc Ca Ca Cr Sc Sc Ca, ×1, 14.53, +15.1
Cr Cr Cr Ca Sc Cr Ca Ca Ca Ca Sc Sc Sc Ca, ×1, 14.53, +14.1
Sc Sc Cr Ca Cr Cr Ca Ca Ca Ca Sc Sc Cr Ca, ×1, 14.59, +9.4
Cr Cr Cr Ca Cr Sc Ca Ca Ca Ca Ca Sc Sc Sc, ×1, 14.23, +14.7
Sc Cr Cr Ca Cr Sc Ca Sc Ca Ca Cr Ca Sc Ca, ×1, 14.54, +14.4
Sc Cr Sc Ca Sc Cr Ca Ca Ca Ca Cr Cr Sc Ca, ×1, 14.61, +7.9
Cr Cr Cr Sc Cr Sc Ca Ca Ca Ca Sc Ca Sc Ca, ×1, 14.22, +11.8
Sc Cr Cr Ca Sc Cr Ca Ca Ca Ca Cr Sc Sc Ca, ×1, 14.55, +5.6
Cr Sc Cr Sc Sc Cr Ca Ca Ca Ca Cr Ca Sc Ca, ×1, 14.43, +14.1
Sc Cr Sc Ca Cr Cr Ca Sc Ca Ca Sc Ca Cr Ca, ×1, 14.33, +15.4, left the framework
Sc Sc Cr Cr Cr Cr Ca Ca Ca Ca Sc Sc Ca Ca, ×1, 14.56, +12.1
Sc Cr Cr Sc Cr Sc Ca Ca Ca Ca Cr Sc Ca Ca, ×1, 14.30, +14.5
Sc Sc Sc Ca Cr Cr Ca Ca Ca Ca Cr Sc Cr Ca, ×1, 14.67, +6.9
Cr Cr Sc Ca Sc Cr Ca Ca Ca Ca Cr Sc Sc Ca, ×1, 14.59, +9.2
Cr Sc Sc Cr Cr Cr Ca Ca Ca Ca Sc Sc Ca Ca, ×1, 14.58, +14.1
Sc Cr Cr Ca Sc Cr Ca Ca Ca Ca Sc Cr Sc Ca, ×1, 14.56, +12.1
Sc Cr Cr Ca Sc Sc Ca Ca Ca Ca Cr Sc Cr Ca, ×1, 14.55, +11.3
Sc Cr Cr Sc Cr Sc Ca Ca Ca Ca Cr Ca Sc Ca, ×1, 14.41, +7.5
Cr Sc Cr Ca Cr Sc Ca Ca Ca Ca Cr Sc Sc Ca, ×1, 14.56, +2.5
Cr Cr Sc Sc Cr Sc Ca Ca Ca Ca Cr Ca Sc Ca, ×1, 14.38, +14.0
Sc Sc Sc Ca Cr Cr Ca Ca Ca Ca Sc Cr Cr Ca, ×1, 14.62, +12.2
Sc Sc Cr Cr Cr Cr Ca Ca Ca Ca Sc Ca Sc Ca, ×1, 14.33, +15.1
Cr Cr Sc Sc Cr Sc Ca Ca Ca Ca Sc Ca Cr Ca, ×1, 14.24, +13.3
Sc Cr Cr Sc Cr Cr Ca Ca Ca Ca Sc Sc Ca Ca, ×1, 14.18, +15.2
Sc Sc Sc Ca Cr Cr Ca Ca Ca Ca Cr Cr Sc Ca, ×1, 14.57, +2.9
Sc Cr Sc Ca Cr Sc Ca Sc Ca Ca Cr Ca Cr Ca, ×1, 14.57, +15.7, left the framework
Cr Sc Cr Ca Cr Sc Ca Ca Ca Ca Sc Sc Cr Ca, ×1, 14.58, +11.2
Sc Cr Cr Sc Cr Sc Ca Ca Ca Ca Sc Ca Cr Ca, ×1, 14.26, +9.3
Sc Sc Sc Ca Cr Sc Ca Ca Ca Ca Cr Cr Cr Ca, ×1, 14.68, +10.7
Cr Cr Sc Sc Cr Cr Ca Ca Ca Ca Sc Ca Sc Ca, ×1, 14.21, +11.3
Sc Cr Cr Ca Cr Cr Ca Ca Ca Ca Ca Sc Sc Sc, ×1, 14.24, +14.7
Sc Sc Cr Cr Cr Sc Ca Ca Ca Ca Cr Ca Sc Ca, ×1, 14.44, +14.5
Cr Sc Cr Ca Cr Cr Ca Ca Ca Ca Sc Sc Sc Ca, ×1, 14.51, +5.8
Sc Sc Cr Ca Cr Cr Ca Ca Ca Ca Cr Sc Ca Sc, ×1, 14.56, +9.4
Sc Cr Cr Ca Sc Cr Ca Ca Ca Ca Sc Sc Cr Ca, ×1, 14.55, +14.3
Sc Cr Cr Sc Cr Cr Ca Ca Ca Ca Sc Ca Sc Ca, ×1, 14.25, +8.5
Sc Cr Cr Ca Sc Sc Ca Ca Ca Ca Cr Cr Sc Ca, ×1, 14.60, +9.5

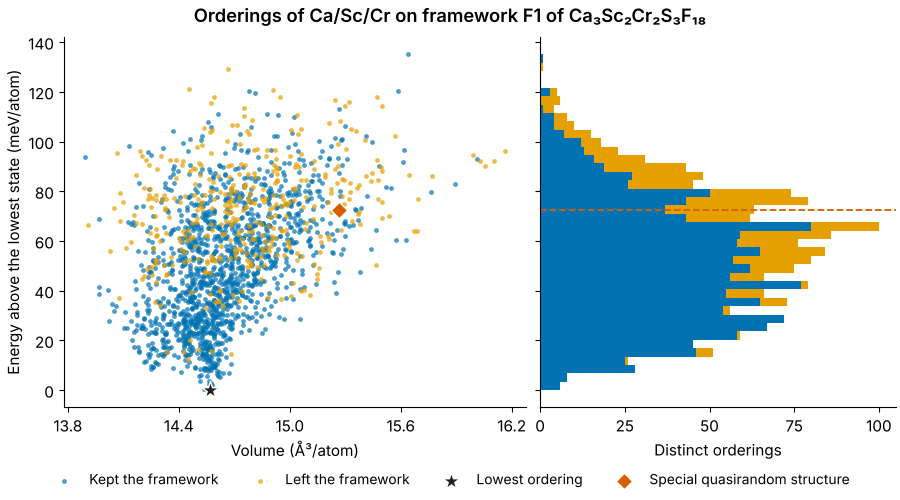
A sample of 1,739 orderings of Ca/Sc/Cr in the 56-atom cell of framework F1, weighted towards low energies, lies from 0.0 to +135.1 meV/atom once relaxed. The special quasirandom structure lies at +72.6. In 390 the atoms left the framework.
